# Raman spectra of a single crystal: Y2Si3Se3F30, polymorph F2

The nominal charges in Y2Si3Se3F30 are Y +3, Si +4, Se +4 and F -1.

The state of this polymorph that was run is F2-1.

The modes are from r²SCAN+rVV10, and the response to a field from r²SCAN, in our DFT code.

A single crystal shows a mode's Raman tensor entry by entry. With the laser polarised along i and the analyser along j, a line's area goes as the square of the entry ij, summed over a degenerate mode's partners, times (ν₀ − ν)⁴ (n + 1)/ν, as in a powder. The tensors are those calculated for the Raman spectrum, in the Cartesian axes of the relaxed cell, and are printed in its log.

The largest area is that of the mode at 739 cm⁻¹ (A) in the geometry zz, where the squared entry is 3.4212 Å⁴/amu. With that as 100, at 532 nm and 300 K, the areas are:

| cm⁻¹ | Symmetry | xx | yy | zz | yz | xz | xy |
| --- | --- | --- | --- | --- | --- | --- | --- |
| 32.4 | A | 70.1 | 9.5 | 29.8 | 0.2 | 1.1 | 0.6 |
| 38.5 | A | 16.6 | 2.2 | 5.7 | 1.1 | 31.7 | 0.2 |
| 42.6 | A | 45.6 | 28.6 | 0.7 | 0.6 | 9.4 | 14.2 |
| 47.2 | A | 49.7 | 5.8 | 8.3 | 0.8 | 8.6 | 9.2 |
| 55.1 | A | 2.5 | 35.2 | 11.5 | 1.8 | 8.5 | 5.6 |
| 58.4 | A | 1.8 | 8.3 | 1.1 | 0.0 | 1.8 | 26.7 |
| 61.7 | A | 16.3 | 1.4 | 5.8 | 3.2 | 3.2 | 8.0 |
| 63.9 | A | 16.9 | 3.0 | 0.3 | 0.0 | 1.2 | 3.2 |
| 67.4 | A | 23.9 | 4.7 | 5.2 | 0.2 | 0.2 | 2.2 |
| 75.0 | A | 8.2 | 3.8 | 6.4 | 0.8 | 0.0 | 0.1 |
| 77.7 | A | 4.3 | 0.9 | 22.5 | 2.9 | 9.0 | 8.1 |
| 79.5 | A | 0.7 | 0.0 | 11.5 | 5.0 | 0.5 | 1.0 |
| 81.9 | A | 2.1 | 1.7 | 0.0 | 2.7 | 0.0 | 0.8 |
| 89.8 | A | 0.0 | 2.1 | 14.3 | 0.4 | 0.0 | 2.4 |
| 101.4 | A | 2.2 | 0.1 | 0.1 | 0.8 | 0.3 | 2.8 |
| 103.5 | A | 2.9 | 1.3 | 8.2 | 1.3 | 0.3 | 9.3 |
| 104.9 | A | 14.8 | 2.5 | 31.0 | 2.7 | 2.0 | 4.9 |
| 108.0 | A | 3.0 | 0.7 | 5.8 | 3.5 | 1.4 | 0.4 |
| 112.7 | A | 8.6 | 0.6 | 0.8 | 1.4 | 0.3 | 0.2 |
| 117.9 | A | 1.8 | 6.1 | 1.2 | 0.6 | 1.0 | 2.0 |
| 118.3 | A | 12.9 | 5.3 | 1.2 | 0.0 | 0.9 | 0.0 |
| 124.6 | A | 1.1 | 7.6 | 4.5 | 2.8 | 0.7 | 0.0 |
| 128.3 | A | 2.5 | 4.1 | 9.1 | 0.4 | 1.7 | 3.7 |
| 130.7 | A | 41.2 | 6.7 | 0.6 | 0.0 | 0.7 | 8.1 |
| 135.1 | A | 13.5 | 0.9 | 1.3 | 1.0 | 0.0 | 0.0 |
| 138.4 | A | 1.2 | 2.0 | 2.2 | 0.9 | 0.0 | 2.0 |
| 141.2 | A | 4.7 | 7.0 | 0.0 | 0.6 | 0.0 | 0.1 |
| 145.8 | A | 3.5 | 0.0 | 2.6 | 2.7 | 0.3 | 0.9 |
| 149.7 | A | 2.4 | 2.2 | 0.5 | 0.2 | 2.5 | 1.5 |
| 157.2 | A | 0.4 | 1.0 | 0.2 | 1.2 | 0.2 | 3.7 |
| 162.0 | A | 0.4 | 0.1 | 2.6 | 0.9 | 1.0 | 1.0 |
| 167.1 | A | 3.1 | 0.8 | 3.3 | 0.8 | 0.7 | 2.6 |
| 169.6 | A | 0.1 | 0.3 | 2.6 | 3.4 | 0.1 | 0.2 |
| 175.9 | A | 0.0 | 0.5 | 0.1 | 4.0 | 0.4 | 0.0 |
| 179.3 | A | 0.6 | 0.4 | 1.1 | 1.0 | 0.1 | 1.0 |
| 193.6 | A | 1.0 | 3.3 | 8.2 | 1.5 | 0.2 | 0.3 |
| 199.0 | A | 2.5 | 3.7 | 1.2 | 1.0 | 1.6 | 0.6 |
| 203.5 | A | 0.1 | 2.2 | 2.2 | 0.7 | 1.6 | 0.1 |
| 208.7 | A | 0.5 | 0.3 | 2.2 | 0.8 | 0.5 | 0.0 |
| 214.3 | A | 1.6 | 0.0 | 0.5 | 0.1 | 0.1 | 0.4 |
| 221.0 | A | 5.1 | 2.7 | 1.4 | 0.0 | 3.9 | 3.5 |
| 226.5 | A | 0.3 | 1.4 | 2.4 | 0.3 | 0.5 | 3.3 |
| 237.5 | A | 4.6 | 0.5 | 0.4 | 0.4 | 0.9 | 0.4 |
| 241.2 | A | 5.8 | 5.0 | 2.8 | 0.1 | 1.6 | 0.0 |
| 253.6 | A | 0.3 | 0.0 | 7.2 | 0.2 | 3.3 | 0.2 |
| 261.5 | A | 6.5 | 2.7 | 0.0 | 0.8 | 0.0 | 0.3 |
| 263.3 | A | 1.4 | 0.9 | 2.2 | 0.1 | 0.2 | 1.5 |
| 269.2 | A | 1.6 | 1.2 | 0.4 | 2.4 | 0.0 | 0.0 |
| 270.0 | A | 1.1 | 0.3 | 0.0 | 1.0 | 0.1 | 0.1 |
| 274.4 | A | 0.6 | 0.2 | 3.7 | 1.7 | 0.1 | 1.4 |
| 280.8 | A | 4.4 | 0.0 | 1.9 | 1.2 | 0.1 | 0.5 |
| 285.9 | A | 0.1 | 0.0 | 0.5 | 0.0 | 0.1 | 0.1 |
| 292.7 | A | 0.2 | 0.1 | 0.0 | 0.5 | 1.9 | 0.6 |
| 297.7 | A | 0.8 | 0.0 | 0.1 | 0.1 | 0.2 | 0.0 |
| 302.1 | A | 2.5 | 3.3 | 3.1 | 0.3 | 0.1 | 0.4 |
| 306.0 | A | 11.2 | 0.4 | 9.8 | 0.1 | 0.6 | 0.0 |
| 318.8 | A | 2.0 | 15.7 | 1.3 | 1.8 | 0.1 | 0.4 |
| 324.8 | A | 3.7 | 1.6 | 3.1 | 0.3 | 0.3 | 3.1 |
| 328.1 | A | 0.4 | 2.6 | 6.2 | 1.8 | 1.2 | 0.1 |
| 329.9 | A | 6.0 | 1.8 | 0.7 | 3.3 | 0.6 | 0.1 |
| 335.9 | A | 63.2 | 12.4 | 12.1 | 0.2 | 0.0 | 4.3 |
| 337.4 | A | 0.1 | 0.0 | 3.2 | 0.4 | 0.0 | 0.0 |
| 343.2 | A | 0.2 | 4.5 | 2.7 | 0.3 | 10.5 | 1.0 |
| 356.5 | A | 0.3 | 0.6 | 19.9 | 0.0 | 0.1 | 2.0 |
| 363.0 | A | 1.8 | 3.0 | 0.2 | 1.1 | 1.2 | 8.0 |
| 367.6 | A | 0.1 | 3.1 | 0.0 | 0.1 | 0.8 | 0.0 |
| 370.5 | A | 0.9 | 0.7 | 2.3 | 0.0 | 4.7 | 0.1 |
| 375.8 | A | 2.5 | 3.2 | 0.2 | 2.7 | 0.2 | 6.1 |
| 381.0 | A | 2.4 | 3.5 | 5.3 | 0.0 | 0.1 | 1.4 |
| 383.6 | A | 3.7 | 9.3 | 12.1 | 0.0 | 0.5 | 0.2 |
| 385.4 | A | 0.0 | 3.3 | 6.2 | 1.7 | 1.5 | 3.8 |
| 387.8 | A | 0.0 | 0.3 | 0.0 | 0.1 | 0.0 | 0.2 |
| 390.4 | A | 0.0 | 0.0 | 29.2 | 0.6 | 0.0 | 0.5 |
| 393.2 | A | 1.9 | 9.1 | 3.4 | 0.1 | 1.2 | 4.2 |
| 401.0 | A | 0.1 | 2.5 | 0.2 | 1.2 | 1.1 | 0.9 |
| 405.9 | A | 0.6 | 0.7 | 2.4 | 1.1 | 0.3 | 0.7 |
| 412.2 | A | 0.3 | 2.6 | 0.0 | 0.0 | 0.4 | 0.8 |
| 426.3 | A | 1.9 | 0.2 | 0.9 | 0.0 | 0.3 | 2.5 |
| 433.4 | A | 1.2 | 0.0 | 1.4 | 0.0 | 1.1 | 0.1 |
| 449.0 | A | 0.1 | 0.1 | 0.2 | 0.1 | 3.5 | 0.3 |
| 470.0 | A | 1.6 | 2.0 | 0.2 | 0.2 | 0.1 | 0.2 |
| 472.5 | A | 0.0 | 0.1 | 0.0 | 1.4 | 0.0 | 0.0 |
| 485.4 | A | 0.4 | 3.9 | 0.0 | 0.7 | 0.0 | 0.0 |
| 490.6 | A | 0.2 | 0.5 | 0.0 | 0.2 | 0.3 | 0.0 |
| 498.4 | A | 0.0 | 0.5 | 0.1 | 0.3 | 0.4 | 0.0 |
| 505.8 | A | 4.1 | 7.8 | 0.0 | 0.0 | 0.6 | 0.0 |
| 507.1 | A | 0.3 | 0.9 | 2.3 | 0.0 | 0.3 | 0.1 |
| 514.6 | A | 0.1 | 0.0 | 0.4 | 7.9 | 0.8 | 0.0 |
| 528.4 | A | 2.1 | 0.3 | 2.5 | 0.5 | 0.0 | 0.0 |
| 558.0 | A | 2.7 | 0.6 | 0.5 | 2.0 | 0.4 | 0.0 |
| 614.6 | A | 0.5 | 0.2 | 8.5 | 36.2 | 0.0 | 1.5 |
| 629.0 | A | 1.5 | 2.8 | 0.8 | 0.0 | 5.8 | 7.9 |
| 655.3 | A | 2.2 | 4.5 | 11.6 | 24.8 | 0.1 | 2.0 |
| 663.6 | A | 0.7 | 1.4 | 3.1 | 17.2 | 1.5 | 1.6 |
| 670.5 | A | 4.8 | 0.8 | 3.9 | 7.7 | 0.9 | 2.9 |
| 672.9 | A | 0.5 | 12.4 | 23.4 | 8.7 | 2.0 | 1.3 |
| 685.7 | A | 25.6 | 16.8 | 16.9 | 0.4 | 0.3 | 1.9 |
| 693.7 | A | 8.2 | 3.6 | 18.7 | 6.1 | 0.2 | 0.0 |
| 699.2 | A | 32.6 | 0.7 | 5.8 | 3.4 | 0.1 | 1.7 |
| 706.6 | A | 21.0 | 2.1 | 4.2 | 1.7 | 0.0 | 2.2 |
| 714.2 | A | 11.0 | 24.0 | 37.7 | 2.7 | 1.5 | 5.6 |
| 723.3 | A | 2.3 | 1.9 | 6.2 | 0.1 | 1.9 | 0.0 |
| 727.8 | A | 25.4 | 31.8 | 34.4 | 0.1 | 0.1 | 0.0 |
| 737.0 | A | 31.4 | 39.5 | 54.7 | 1.7 | 1.2 | 0.5 |
| 739.1 | A | 38.4 | 75.9 | 100.0 | 1.1 | 0.9 | 1.8 |
| 772.5 | A | 0.6 | 4.9 | 0.6 | 2.7 | 0.0 | 1.6 |
| 786.3 | A | 13.8 | 11.2 | 12.2 | 0.1 | 0.1 | 0.1 |
| 793.4 | A | 0.5 | 1.0 | 0.0 | 1.8 | 0.2 | 0.0 |
| 975.3 | A | 0.4 | 0.2 | 2.2 | 0.3 | 0.3 | 1.6 |
| 1013.6 | A | 0.0 | 0.0 | 0.2 | 0.0 | 0.9 | 0.8 |
| 1034.2 | A | 0.2 | 0.3 | 0.5 | 0.0 | 0.4 | 0.8 |

The polar modes' values are for transverse waves, and a geometry that makes a longitudinal or an oblique wave would shift them.

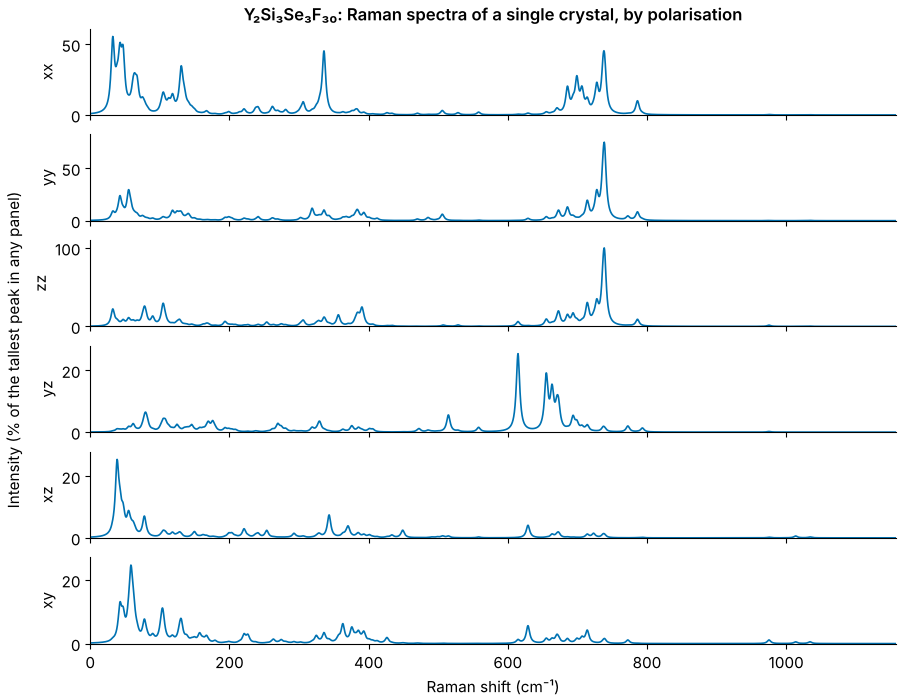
The Raman spectra of a single crystal of polymorph F2 of Y2Si3Se3F30 at 532 nm and 300 K, with resonance left out. Each panel's two letters are the Cartesian axes along which the incoming and the scattered light are polarised, and each has its own scale. Lines are drawn 6 cm⁻¹ wide.
